# Isotope shifts of the vibrations: Zn5SbSe4SCl3, polymorph F3

The nominal charges in Zn5SbSe4SCl3 are Zn +2, Sb +3, Se -2, S -2 and Cl -1.

## Ordering F3-1 (Pm)

It stands for 54% of the polymorph at 300 K. Its modes are its own, so what follows isn't averaged with other orderings.

The modes are from r²SCAN+rVV10, in our DFT code.

Changing an isotope changes the masses and leaves the force constants alone, so the shifts show which atoms each line belongs to. The dynamical matrix was built again from the force constants that were calculated for the vibrations at Γ, with each of the elements below in turn given another mass, and modes were paired by the overlap of their eigenvectors. A star marks a pair whose squared overlap is under 0.7, where the new mass mixes neighbouring modes and the shift means little. The masses are physical constants.

| Element | Usual mass (amu) | Substituted mass (amu) |
| --- | --- | --- |
| S | 32.060 | 33.968 |
| Cl | 35.450 | 36.966 |
| Zn | 65.380 | 67.925 |
| Se | 78.971 | 81.917 |
| Sb | 121.760 | 122.904 |

| cm⁻¹ | Symmetry | S's share (%), and shift with ³⁴S (cm⁻¹) | Cl's share (%), and shift with ³⁷Cl (cm⁻¹) | Zn's share (%), and shift with ⁶⁸Zn (cm⁻¹) | Se's share (%), and shift with ⁸²Se (cm⁻¹) | Sb's share (%), and shift with ¹²³Sb (cm⁻¹) |
| --- | --- | --- | --- | --- | --- | --- |
| 28.7 | A′ | 4, -0.03 | 10, -0.06 | 37, -0.21 | 33, -0.18 | 15, -0.02 |
| 31.2 | A″ | 4, -0.04 | 9, -0.06 | 33, -0.20 | 30, -0.17 | 24, -0.04 |
| 48.2 | A″ | 0, 0.00 | 60, -0.62 | 17, -0.16 | 18, -0.16 | 4, -0.01 |
| 53.7 | A′ | 3, -0.05 | 16, -0.19 | 49, -0.50 | 31, -0.31 | 1, 0.00 |
| 55.5 | A″ | 0, 0.00 | 20, -0.24 | 55, -0.59 | 22, -0.23 | 3, -0.01 |
| 57.1 | A′ | 0, -0.01 | 21, -0.26 | 26, -0.29 | 29, -0.31 | 23, -0.06 |
| 62.3 | A′ | 4, -0.07 | 21, -0.27 | 36, -0.42 | 25, -0.29 | 14, -0.04 |
| 63.6 | A″ | 6, -0.11 | 39, -0.51 | 34, -0.42 | 15, -0.17 | 6, -0.02 |
| 70.3 | A″ | 6, -0.12 | 38, -0.57 | 42, -0.57 | 12, -0.16 | 1, 0.00 |
| 74.9 | A″ | 0, 0.00 | 0, 0.00 | 44, -0.62 | 38, -0.53 | 18, -0.06 |
| 77.5 | A′ | 3, -0.06 | 19, -0.31 | 51, -0.75 | 23, -0.33 | 5, -0.02 |
| 81.2 | A″ | 4, -0.09 | 47, -0.76 | 46, -0.70 | 3, -0.04 | 0, 0.00 |
| 84.2 | A′ | 3, -0.08 | 16, -0.29 | 45, -0.74 | 35, -0.55 | 0, 0.00 |
| 85.8 | A′ | 0, 0.00 | 2, -0.04 | 12, -0.20 | 54, -0.85 | 31, -0.13 |
| 104.2 | A′ | 1, -0.04 | 39, -0.88 | 46, -0.92 | 12, -0.24 | 1, -0.01 |
| 109.4 | A′ | 1, -0.03 | 31, -0.66 | 50, -1.03 | 16, -0.32 | 1, -0.01 |
| 123.3 | A′ | 1, -0.05 | 33, -0.87 | 61, -1.44 | 3, -0.07 | 1, -0.01 |
| 151.1 | A′ | 0, 0.00 | 8, -0.26 | 31, -0.92 | 59, -1.63 | 2, -0.01 |
| 166.2 | A″ | 0, 0.00 | 0, 0.00 | 3, -0.11 | 68, -2.04 | 29, -0.22 |
| 178.7 | A′ | 0, -0.01 | 5, -0.20 | 52, -1.88 | 41, -1.43 | 1, -0.01 |
| 186.3 | A′ | 0, 0.00 | 1, -0.03 | 57, -2.01 | 39, -1.29 | 3, -0.03 |
| 195.7 | A″ | 0, 0.00 | 0, 0.00 | 45, -1.66 | 54, -1.92 | 0, 0.00 |
| 199.1 | A′ | 1, -0.04 | 12, -0.53 | 41, -1.47 | 47, -1.64 | 0, 0.00 |
| 208.5 | A′ | 1, -0.07 | 10, -0.46 | 43, -1.66 | 46, -1.75 | 0, 0.00 |
| 213.3 | A′ | 0, -0.01 | 4, -0.18 | 12, -0.54 | 57, -2.18 | 27, -0.27 |
| 216.1 | A″ | 0, 0.00 | 0, 0.00 | 48, -1.94 | 52, -2.03 | 0, 0.00 |
| 220.2 | A′ | 0, -0.03 | 8, -0.41 | 39, -1.56 | 45, -1.77 | 8, -0.08 |
| 228.8 | A″ | 0, 0.00 | 0, 0.00 | 47, -2.00 | 53, -2.19 | 0, 0.00 |
| 233.4 | A′ | 0, -0.03 | 40, -1.91 | 41, -1.78 | 18, -0.73 | 1, -0.01 |
| 235.4 | A′ | 0, 0.00 | 52, -2.61 | 32, -1.42 | 15, -0.64 | 1, -0.01 |
| 241.9 | A′ | 0, -0.01 | 10, -0.43 | 33, -1.53 | 49, -2.14 | 9, -0.10 |
| 242.9 | A″ | 2, -0.17 | 71, -3.56 | 27, -1.22 | 0, -0.01 | 0, 0.00 |
| 250.0 | A′ | 0, -0.01 | 16, -0.83 | 17, -0.73 | 42, -1.86 | 25, -0.28 |
| 258.0 | A′ | 11, -0.92 | 49, -2.55 | 35, -1.66 | 4, -0.15 | 1, -0.02 |
| 276.1 | A′ | 2, -0.22 | 71, -4.05 | 23, -1.20 | 3, -0.12 | 1, -0.01 |
| 284.1 | A′ | 3, -0.32 | 67, -3.91 | 28, -1.49 | 2, -0.09 | 0, 0.00 |
| 295.4 | A″ | 74, -6.22 | 3, -0.20 | 22, -1.21 | 0, -0.01 | 0, 0.00 |
| 305.6 | A′ | 74, -6.31 | 10, -0.60 | 14, -0.78 | 2, -0.08 | 0, 0.00 |
| 333.3 | A′ | 77, -7.22 | 6, -0.35 | 17, -1.03 | 1, -0.04 | 0, 0.00 |

For a small change of mass, or a mode that the element dominates, and unless the mode mixes with a near one of its own symmetry, a shift is close to ω[√(1 − s(1 − m/m′)) − 1], where m and m′ are the two masses and s is the element's share of the kinetic energy. That is exact for a diatomic molecule, and for any mode to first order in the change of mass. For the mode at 333 cm⁻¹ (A′) with ³⁴S that is 333.3 × [√(1 − 0.771 × 0.0562) − 1] = -7.29 cm⁻¹, against -7.22 from the whole matrix. The shifts are harmonic, and leave out the change of volume and the disorder of a mixture of isotopes.

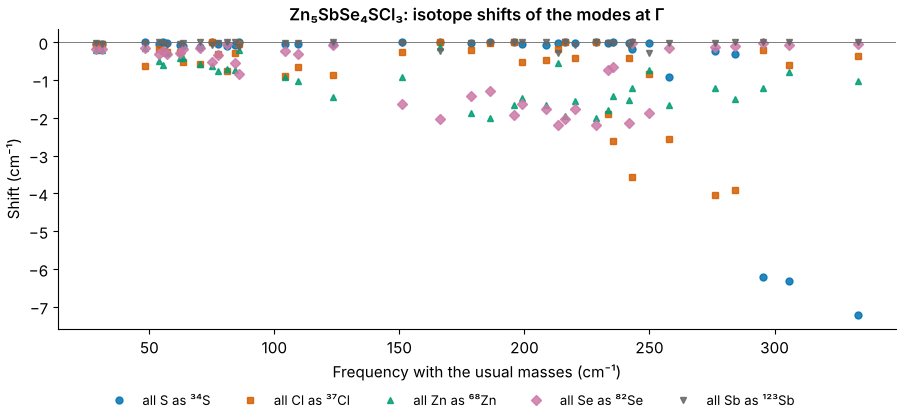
How far each real mode at Γ of ordering F3-1 (Pm) moves when all atoms of one element are given another isotope's mass.

## Ordering F3-2 (P1)

It stands for 38% of the polymorph at 300 K. Its modes are its own, so what follows isn't averaged with other orderings.

The modes are from r²SCAN+rVV10, in our DFT code.

Changing an isotope changes the masses and leaves the force constants alone, so the shifts show which atoms each line belongs to. The dynamical matrix was built again from the force constants that were calculated for the vibrations at Γ, with each of the elements below in turn given another mass, and modes were paired by the overlap of their eigenvectors. A star marks a pair whose squared overlap is under 0.7, where the new mass mixes neighbouring modes and the shift means little. The masses are physical constants.

| Element | Usual mass (amu) | Substituted mass (amu) |
| --- | --- | --- |
| S | 32.060 | 33.968 |
| Cl | 35.450 | 36.966 |
| Zn | 65.380 | 67.925 |
| Se | 78.971 | 81.917 |
| Sb | 121.760 | 122.904 |

| cm⁻¹ | Symmetry | S's share (%), and shift with ³⁴S (cm⁻¹) | Cl's share (%), and shift with ³⁷Cl (cm⁻¹) | Zn's share (%), and shift with ⁶⁸Zn (cm⁻¹) | Se's share (%), and shift with ⁸²Se (cm⁻¹) | Sb's share (%), and shift with ¹²³Sb (cm⁻¹) |
| --- | --- | --- | --- | --- | --- | --- |
| 28.6 | A | 3, -0.03 | 10, -0.06 | 37, -0.20 | 35, -0.18 | 15, -0.02 |
| 31.5 | A | 4, -0.04 | 9, -0.06 | 32, -0.19 | 30, -0.18 | 25, -0.04 |
| 49.4 | A | 1, -0.01 | 63, -0.67 | 18, -0.17 | 15, -0.14 | 3, -0.01 |
| 51.6 | A | 0, -0.01 | 12, -0.14 | 30, -0.31 | 36, -0.35 | 22, -0.05 |
| 52.7 | A | 1, -0.01 | 12, -0.14 | 27, -0.27 | 44, -0.43 | 16, -0.04 |
| 54.2 | A | 2, -0.02 | 11, -0.13 | 35, -0.36 | 48, -0.48 | 4, -0.01 |
| 55.2 | A | 2, -0.03 | 28, -0.34 | 55, -0.58 | 14, -0.14 | 1, 0.00 |
| 57.0 | A | 1, -0.02 | 25, -0.30 | 31, -0.34 | 25, -0.27 | 18, -0.05 |
| 59.5 | A | 1, -0.01 | 14, -0.18 | 39, -0.45 | 33, -0.36 | 14, -0.04 |
| 60.5 | A | 1, -0.02 | 16, -0.20 | 25, -0.30 | 28, -0.32 | 30, -0.09 |
| 61.2 | A | 2, -0.04 | 16, -0.20 | 39, -0.46 | 29, -0.34 | 14, -0.04 |
| 63.3 | A | 4, -0.07 | 17, -0.22 | 34, -0.40 | 27, -0.32 | 19, -0.05 |
| 65.6 | A | 3, -0.05 | 19, -0.27 | 52, -0.64 | 16, -0.19 | 10, -0.03 |
| 68.0 | A | 2, -0.03 | 56, -0.81 | 19, -0.26 | 11, -0.14 | 13, -0.04 |
| 70.2 | A | 1, -0.03 | 25, -0.37 | 45, -0.61 | 24, -0.31 | 4, -0.01 |
| 71.6 | A | 2, -0.05 | 12, -0.18 | 45, -0.63 | 27, -0.36 | 13, -0.04 |
| 72.4 | A | 3, -0.07 | 11, -0.18 | 68, -0.94 | 17, -0.24 | 1, 0.00 |
| 73.4 | A | 5, -0.11 | 11, -0.18 | 62, -0.86 | 19, -0.26 | 3, -0.01 |
| 74.0 | A | 5, -0.10 | 17, -0.25 | 57, -0.81 | 19, -0.25 | 2, -0.01 |
| 74.9 | A | 0, 0.00 | 1, -0.01 | 44, -0.62 | 38, -0.52 | 18, -0.06 |
| 78.1 | A | 4, -0.09 | 27, -0.44 | 47, -0.70 | 18, -0.27 | 3, -0.01 |
| 79.0 | A | 3, -0.07 | 47, -0.73 | 42, -0.62 | 7, -0.10 | 1, 0.00 |
| 83.2 | A | 4, -0.11 | 29, -0.49 | 44, -0.70 | 19, -0.30 | 4, -0.02 |
| 84.4 | A | 4, -0.10 | 17, -0.32 | 41, -0.70 | 29, -0.47 | 8, -0.03 |
| 85.9 | A | 4, -0.09 | 18, -0.34 | 45, -0.76 | 31, -0.50 | 3, -0.01 |
| 86.3 | A | 3, -0.07 | 7, -0.11 | 24, -0.35 | 46, -0.69 | 21, -0.08 |
| 89.8 | A | 0, -0.01 | 6, -0.11 | 17, -0.28 | 48, -0.78 | 28, -0.12 |
| 95.6 | A | 2, -0.06 | 32, -0.64 | 59, -1.08 | 6, -0.11 | 0, 0.00 |
| 99.6 | A | 2, -0.05 | 39, -0.88 | 39, -0.75 | 13, -0.27 | 8, -0.04 |
| 101.8 | A | 1, -0.02 | 11, -0.21 | 32, -0.63 | 41, -0.73 | 15, -0.07 |
| 104.2 | A | 2, -0.07 | 43, -0.95 | 44, -0.87 | 10, -0.19 | 1, -0.01 |
| 109.7 | A | 1, -0.04 | 27, -0.31* | 50, -1.07 | 20, -0.41 | 1, -0.01 |
| 110.3 | A | 1, -0.03 | 56, -1.53* | 35, -0.69 | 7, -0.13 | 1, -0.01 |
| 112.0 | A | 0, 0.00 | 38, -0.86 | 18, -0.39 | 40, -0.80 | 4, -0.02 |
| 123.1 | A | 1, -0.04 | 33, -0.87 | 60, -1.40 | 5, -0.11 | 1, -0.01 |
| 128.9 | A | 0, 0.00 | 51, -1.37 | 49, -1.20 | 0, -0.01 | 0, 0.00 |
| 152.5 | A | 1, -0.06 | 6, -0.20 | 32, -0.96 | 58, -1.64 | 2, -0.01 |
| 163.7 | A | 0, 0.00 | 0, -0.01 | 35, -1.11 | 58, -1.76 | 7, -0.05 |
| 166.5 | A | 0, 0.00 | 0, 0.00 | 5, -0.14 | 68, -2.04 | 28, -0.21 |
| 168.3 | A | 0, 0.00 | 1, -0.05 | 13, -0.42 | 69, -2.10 | 17, -0.14 |
| 178.9 | A | 0, -0.02 | 7, -0.27 | 59, -2.12 | 33, -1.14 | 1, -0.01 |
| 182.8 | A | 1, -0.08 | 9, -0.34 | 70, -2.45 | 20, -0.69 | 0, 0.00 |
| 185.3 | A | 0, -0.01 | 1, -0.03 | 56, -1.95 | 40, -1.34 | 3, -0.03 |
| 189.0 | A | 1, -0.04 | 8, -0.34 | 80, -2.97 | 10, -0.52 | 2, -0.02 |
| 191.5 | A | 0, -0.01 | 1, -0.02 | 28, -0.98 | 57, -1.79 | 15, -0.13 |
| 194.8 | A | 0, 0.00 | 0, 0.00 | 45, -1.65 | 54, -1.90 | 0, 0.00 |
| 197.7 | A | 0, 0.00 | 1, -0.05 | 45, -1.65 | 50, -1.79 | 4, -0.04 |
| 199.7 | A | 1, -0.06 | 11, -0.52 | 40, -1.47 | 47, -1.67 | 0, 0.00 |
| 204.3 | A | 0, 0.00 | 0, -0.01 | 22, -0.81 | 61, -2.26 | 17, -0.16 |
| 210.2 | A | 1, -0.09 | 21, -0.95 | 29, -1.15 | 49, -1.88 | 0, 0.00 |
| 212.7 | A | 0, -0.02 | 5, -0.27 | 28, -1.27 | 54, -2.10 | 12, -0.13 |
| 215.1 | A | 0, -0.02 | 10, -0.83* | 32, -1.32 | 56, -2.23 | 1, -0.02 |
| 215.7 | A | 0, -0.03 | 10, -0.59* | 27, -1.06 | 54, -2.12 | 9, -0.09 |
| 216.5 | A | 0, -0.02 | 18, -0.51* | 26, -0.96 | 44, -1.71 | 12, -0.10 |
| 217.8 | A | 0, 0.00 | 0, -0.02 | 49, -1.95 | 45, -1.75 | 6, -0.06 |
| 219.3 | A | 1, -0.04 | 5, -0.24 | 45, -1.82 | 47, -1.89 | 2, -0.02 |
| 223.9 | A | 0, -0.03 | 24, -1.05 | 43, -1.78 | 31, -1.23 | 1, -0.01 |
| 227.0 | A | 1, -0.06 | 17, -0.94 | 33, -1.40 | 49, -2.06 | 0, 0.00 |
| 228.8 | A | 0, 0.00 | 0, -0.03 | 48, -2.04 | 51, -2.11 | 1, -0.01 |
| 231.7 | A | 1, -0.06 | 36, -1.65 | 36, -1.58 | 26, -1.03 | 2, -0.02 |
| 233.3 | A | 1, -0.06 | 33, -1.62 | 39, -1.70 | 25, -1.08 | 2, -0.02 |
| 235.4 | A | 0, -0.02 | 10, -0.58 | 41, -2.18* | 44, -1.77 | 5, -0.06 |
| 235.7 | A | 0, -0.02 | 5, -0.09 | 47, -1.68* | 44, -1.80 | 4, -0.05 |
| 239.7 | A | 0, -0.02 | 3, 0.07 | 14, -0.60 | 58, -2.53 | 24, -0.26 |
| 241.1 | A | 0, -0.02 | 16, -0.33 | 31, -1.43 | 44, -2.02 | 9, -0.10 |
| 242.5 | A | 1, -0.08 | 64, -3.83* | 26, -1.21 | 8, -0.20 | 1, -0.01 |
| 245.4 | A | 1, -0.06 | 68, -3.41 | 29, -1.37 | 3, -0.11 | 0, 0.00 |
| 247.5 | A | 0, 0.00 | 59, -2.94 | 38, -1.69 | 3, -0.13 | 0, 0.00 |
| 250.3 | A | 0, -0.02 | 18, -0.88 | 17, -0.73 | 41, -1.80 | 24, -0.27 |
| 261.7 | A | 5, -0.40 | 53, -2.87 | 38, -1.85 | 4, -0.17 | 1, -0.01 |
| 264.5 | A | 2, -0.21 | 61, -3.22 | 33, -1.63 | 4, -0.16 | 0, -0.01 |
| 271.4 | A | 3, -0.34 | 72, -4.03 | 23, -1.18 | 2, -0.08 | 0, 0.00 |
| 274.2 | A | 7, -0.63 | 66, -3.77 | 24, -1.21 | 3, -0.14 | 0, -0.01 |
| 282.3 | A | 15, -1.47 | 59, -3.50 | 24, -1.26 | 2, -0.10 | 0, 0.00 |
| 286.1 | A | 2, -0.52 | 81, -4.79 | 16, -0.87 | 1, -0.03 | 0, 0.00 |
| 294.1 | A | 71, -5.58 | 9, -0.45 | 20, -1.09 | 1, -0.03 | 0, 0.00 |
| 301.4 | A | 69, -5.84 | 12, -0.69 | 17, -0.95 | 1, -0.06 | 0, 0.00 |
| 304.5 | A | 79, -6.50 | 4, -0.18 | 16, -0.91 | 1, -0.06 | 0, 0.00 |
| 307.4 | A | 82, -7.14 | 2, -0.13 | 15, -0.85 | 1, -0.04 | 0, 0.00 |
| 310.8 | A | 85, -7.38 | 6, -0.36 | 8, -0.48 | 1, -0.04 | 0, 0.00 |
| 327.9 | A | 81, -7.43 | 4, -0.24 | 15, -0.90 | 1, -0.04 | 0, 0.00 |

For a small change of mass, or a mode that the element dominates, and unless the mode mixes with a near one of its own symmetry, a shift is close to ω[√(1 − s(1 − m/m′)) − 1], where m and m′ are the two masses and s is the element's share of the kinetic energy. That is exact for a diatomic molecule, and for any mode to first order in the change of mass. For the mode at 328 cm⁻¹ (A) with ³⁴S that is 327.9 × [√(1 − 0.806 × 0.0562) − 1] = -7.51 cm⁻¹, against -7.43 from the whole matrix. The shifts are harmonic, and leave out the change of volume and the disorder of a mixture of isotopes.

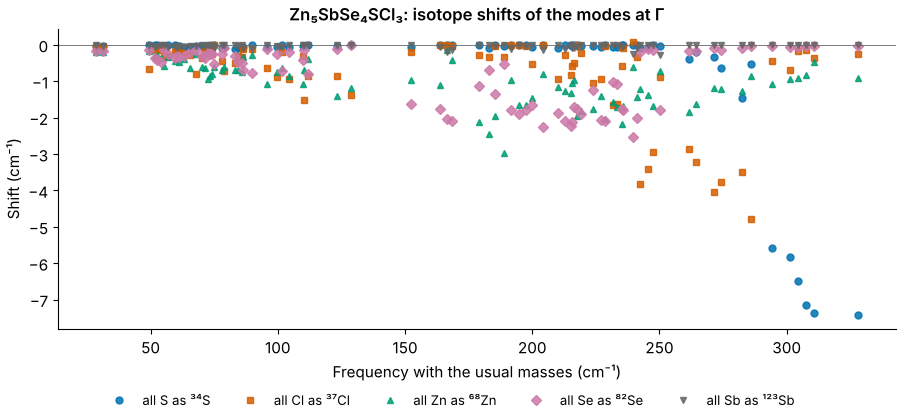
How far each real mode at Γ of ordering F3-2 (P1) moves when all atoms of one element are given another isotope's mass.
